# Thermoelectric transport: Ca3Sc2P4O16, polymorph F1

The bands are VASP's, in r²SCAN, with a Hubbard U where the polymorph has one.

The nominal charges in Ca3Sc2P4O16 are Ca +2, Sc +3, P +5 and O -2.

## Thermoelectric transport in Ca3Sc2P4O16 (F1)

The values are those of state F1-1, which stands for the polymorph. The bands, and any rates of scattering, are those of the calculation of the carriers.

### From the bands alone

The Seebeck coefficient S is the mean entropy that a carrier takes with it, over its charge. It depends on how the time between collisions changes with energy, and not on its size, so with few carriers, all of one kind, the bands nearly settle it. Rigid bands are filled to each doping. Two simple models show how much it hangs on the scattering: one time for all carriers, and a rate in proportion to the density of states, as sound waves give. σ/τ is the conductivity for each second of that one time. A mean S is tr(σS)/tr σ, in which each direction counts by its conductivity, so off-diagonal terms can put it outside the three entries shown. The second model's rate can turn the sign of S, which is that model's doing and no prediction. Where heat excites about as many carriers as the doping gives, electrons and holes cancel in S, which then hangs on the gap and on the ratio of their times.

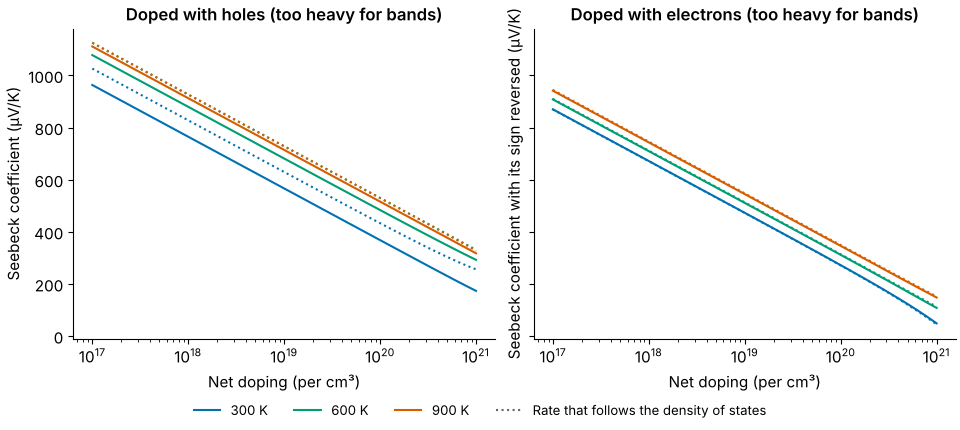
The Seebeck coefficient of Ca3Sc2P4O16 (F1) from its bands alone, for grains side by side. Solid lines give every carrier the same time between collisions, and dotted ones a rate of scattering in proportion to the density of states. Where the carriers are too heavy for bands, the values are only formal.

With holes, which are too heavy for band transport, so that these are formal values, BoltzTraP2's sums give the following, with S in μV/K:

| T (K) | Net doping per cm³ | Fermi level into the band (eV) | S xx | S yy | S zz | Mean S | Mean S in the second model | σ/τ (S/(m s)) |
| --- | --- | --- | --- | --- | --- | --- | --- | --- |
| 300 | 10¹⁷ | −0.259 | +989 | +965 | +969 | +963 | +1026 | 3.08×10¹³ |
| 300 | 3×10¹⁷ | −0.231 | +894 | +871 | +874 | +869 | +932 | 9.25×10¹³ |
| 300 | 10¹⁸ | −0.200 | +790 | +767 | +771 | +765 | +828 | 3.08×10¹⁴ |
| 300 | 3×10¹⁸ | −0.171 | +695 | +672 | +676 | +670 | +733 | 9.24×10¹⁴ |
| 300 | 10¹⁹ | −0.140 | +592 | +568 | +572 | +567 | +630 | 3.08×10¹⁵ |
| 300 | 3×10¹⁹ | −0.112 | +497 | +474 | +477 | +472 | +536 | 9.20×10¹⁵ |
| 300 | 10²⁰ | −0.080 | +394 | +370 | +373 | +368 | +433 | 3.02×10¹⁶ |
| 300 | 3×10²⁰ | −0.051 | +301 | +276 | +276 | +274 | +343 | 8.72×10¹⁶ |
| 300 | 10²¹ | −0.015 | +204 | +177 | +167 | +174 | +256 | 2.54×10¹⁷ |
| 600 | 10¹⁷ | −0.546 | +1111 | +1068 | +1018 | +1078 | +1125 | 2.65×10¹³ |
| 600 | 3×10¹⁷ | −0.489 | +1016 | +974 | +924 | +984 | +1030 | 7.94×10¹³ |
| 600 | 10¹⁸ | −0.427 | +912 | +870 | +820 | +880 | +927 | 2.65×10¹⁴ |
| 600 | 3×10¹⁸ | −0.370 | +817 | +775 | +725 | +785 | +832 | 7.94×10¹⁴ |
| 600 | 10¹⁹ | −0.308 | +714 | +671 | +621 | +681 | +728 | 2.65×10¹⁵ |
| 600 | 3×10¹⁹ | −0.251 | +619 | +577 | +527 | +587 | +634 | 7.94×10¹⁵ |
| 600 | 10²⁰ | −0.188 | +516 | +474 | +423 | +484 | +530 | 2.64×10¹⁶ |
| 600 | 3×10²⁰ | −0.130 | +422 | +380 | +328 | +391 | +435 | 7.89×10¹⁶ |
| 600 | 10²¹ | −0.061 | +322 | +280 | +225 | +293 | +331 | 2.61×10¹⁷ |
| 900 | 10¹⁷ | −0.841 | +1133 | +1088 | +1079 | +1111 | +1126 | 3.06×10¹³ |
| 900 | 3×10¹⁷ | −0.755 | +1038 | +993 | +984 | +1017 | +1031 | 9.18×10¹³ |
| 900 | 10¹⁸ | −0.662 | +934 | +890 | +880 | +913 | +927 | 3.06×10¹⁴ |
| 900 | 3×10¹⁸ | −0.577 | +840 | +795 | +786 | +818 | +832 | 9.18×10¹⁴ |
| 900 | 10¹⁹ | −0.483 | +736 | +691 | +682 | +714 | +729 | 3.06×10¹⁵ |
| 900 | 3×10¹⁹ | −0.398 | +641 | +596 | +587 | +620 | +634 | 9.19×10¹⁵ |
| 900 | 10²⁰ | −0.304 | +538 | +493 | +484 | +516 | +530 | 3.07×10¹⁶ |
| 900 | 3×10²⁰ | −0.217 | +443 | +398 | +390 | +421 | +434 | 9.24×10¹⁶ |
| 900 | 10²¹ | −0.116 | +338 | +293 | +290 | +318 | +327 | 3.13×10¹⁷ |

With four different tenths of the k-points left out of the fit, the mean S at 300 K and 10¹⁹ holes per cm³ is +566.7, +567.0, +567.2 and +566.6.

With electrons, which are too heavy for band transport, so that these are formal values, BoltzTraP2's sums give the following, with S in μV/K:

| T (K) | Net doping per cm³ | Fermi level into the band (eV) | S xx | S yy | S zz | Mean S | Mean S in the second model | σ/τ (S/(m s)) |
| --- | --- | --- | --- | --- | --- | --- | --- | --- |
| 300 | 10¹⁷ | −0.237 | −867 | −951 | −889 | −870 | −869 | 8.48×10¹³ |
| 300 | 3×10¹⁷ | −0.209 | −773 | −856 | −794 | −775 | −775 | 2.54×10¹⁴ |
| 300 | 10¹⁸ | −0.177 | −669 | −753 | −690 | −672 | −671 | 8.47×10¹⁴ |
| 300 | 3×10¹⁸ | −0.149 | −574 | −658 | −596 | −577 | −576 | 2.54×10¹⁵ |
| 300 | 10¹⁹ | −0.118 | −470 | −554 | −492 | −473 | −472 | 8.44×10¹⁵ |
| 300 | 3×10¹⁹ | −0.089 | −375 | −459 | −397 | −378 | −377 | 2.51×10¹⁶ |
| 300 | 10²⁰ | −0.057 | −269 | −354 | −294 | −272 | −271 | 8.13×10¹⁶ |
| 300 | 3×10²⁰ | −0.025 | −169 | −255 | −200 | −172 | −170 | 2.23×10¹⁷ |
| 300 | 10²¹ | +0.017 | −44 | −127 | −96 | −49 | −45 | 5.11×10¹⁷ |
| 600 | 10¹⁷ | −0.504 | −906 | −947 | −1050 | −908 | −910 | 4.21×10¹³ |
| 600 | 3×10¹⁷ | −0.447 | −811 | −852 | −955 | −813 | −815 | 1.26×10¹⁴ |
| 600 | 10¹⁸ | −0.385 | −707 | −749 | −852 | −709 | −712 | 4.20×10¹⁴ |
| 600 | 3×10¹⁸ | −0.328 | −612 | −654 | −757 | −615 | −617 | 1.26×10¹⁵ |
| 600 | 10¹⁹ | −0.266 | −509 | −550 | −653 | −511 | −513 | 4.19×10¹⁵ |
| 600 | 3×10¹⁹ | −0.209 | −414 | −455 | −559 | −416 | −418 | 1.25×10¹⁶ |
| 600 | 10²⁰ | −0.145 | −309 | −350 | −458 | −312 | −314 | 4.07×10¹⁶ |
| 600 | 3×10²⁰ | −0.085 | −213 | −252 | −371 | −215 | −218 | 1.14×10¹⁷ |
| 600 | 10²¹ | −0.009 | −106 | −136 | −298 | −108 | −113 | 2.95×10¹⁷ |
| 900 | 10¹⁷ | −0.782 | −939 | −975 | −1205 | −942 | −945 | 2.78×10¹³ |
| 900 | 3×10¹⁷ | −0.697 | −845 | −880 | −1110 | −847 | −850 | 8.33×10¹³ |
| 900 | 10¹⁸ | −0.604 | −741 | −776 | −1006 | −743 | −746 | 2.77×10¹⁴ |
| 900 | 3×10¹⁸ | −0.518 | −646 | −682 | −912 | −648 | −651 | 8.32×10¹⁴ |
| 900 | 10¹⁹ | −0.425 | −543 | −578 | −808 | −545 | −548 | 2.77×10¹⁵ |
| 900 | 3×10¹⁹ | −0.339 | −448 | −483 | −714 | −450 | −453 | 8.27×10¹⁵ |
| 900 | 10²⁰ | −0.245 | −344 | −379 | −611 | −346 | −349 | 2.71×10¹⁶ |
| 900 | 3×10²⁰ | −0.156 | −249 | −284 | −519 | −251 | −254 | 7.74×10¹⁶ |
| 900 | 10²¹ | −0.049 | −146 | −179 | −422 | −148 | −152 | 2.18×10¹⁷ |

With four different tenths of the k-points left out of the fit, the mean S at 300 K and 10¹⁹ electrons per cm³ is −473.0, −473.0, −473.0 and −473.0.

### Limits

The error bar on a Seebeck coefficient from the bands alone is its largest change when a tenth of the k-points is left out of the fit. That covers the sampling alone, and not the functional or the model. No power factor is given for holes. The holes' conductivity mass is over 3 electron masses, so they would go only about an atomic spacing between collisions, and band transport doesn't describe them. No power factor is given for electrons. The electrons' conductivity mass is over 3 electron masses, so they would go only about an atomic spacing between collisions, and band transport doesn't describe them. The holes are so heavy that they may hop, and the Seebeck coefficient of a band then doesn't apply. The electrons are so heavy that they may hop, and the Seebeck coefficient of a band then doesn't apply. The bands are taken as rigid, and as they are at 0 K. Whether the crystal can be doped so far, or survives these temperatures, isn't decided here.
